# Inelastic neutron scattering: K2Rb2AgHgAs6S18, polymorph F1

The nominal charges in K2Rb2AgHgAs6S18 are K +1, Rb +1, Ag +1, Hg +1, As +5 and S -2.

The phonons here are calculated in the learned interatomic potential that was used for the structure search.

A neutron that creates a phonon loses that phonon's energy, so the scattering at each momentum transfer Q maps the spectrum. For one mode of angular frequency ω and eigenvector e, the strength is |Σ b·exp(−Q·U·Q/2)·(Q·e)/√m|²·(n + 1)·ħ/(2ω). Σ runs over the primitive cell's N atoms, b is the natural element's coherent scattering length in pymatgen's table, U the atom's mean square displacement, m its mass and n the mode's occupation. The dynamical matrix is taken at Q with the atoms' positions in its phases, so e already holds the phase factor through which the atoms interfere. S(Q, E) is the sum of the strengths in an energy bin, averaged over the directions of Q, and divided by N and by the bin's width. Modes under 0.1 THz are left out.

Polymorph F1 is an ensemble of orderings. This covers ordering F1-1 (P1, 60 atoms) and ordering F1-16 (P1, 60 atoms), which stand for 80% and 20% of its weight at 300 K, each for itself and for any uncalculated orderings that are assigned to it.

## Ordering F1-1

The phonons are the learned potential's, from a supercell of 1680 atoms. In each of 40 shells of Q, 0.25 1/Å thick, 100 vectors were drawn at random. The table gives S(Q, E) in thousandths of fm² per meV and atom, averaged over ranges of Q in 1/Å. Empty rows are skipped. Below the optical modes the scattering comes from few of the vectors, and is the least sure. Warming fills the low modes, but its thermal factor also weakens every one-phonon line, so the warm spectrum can lie under the cold one at high energies.

| Energy (meV) | 20 K, Q 0 to 2 | 20 K, Q 2 to 4 | 20 K, Q 4 to 6 | 20 K, Q 6 to 8 | 20 K, Q 8 to 10 | 300 K, Q 2 to 10 |
| --- | --- | --- | --- | --- | --- | --- |
| 0.0 to 1.6 | 2.9 | 26.3 | 59.1 | 120.7 | 133.1 | 269.7 |
| 1.6 to 3.2 | 9.0 | 88.5 | 211.9 | 386.7 | 567.9 | 613.4 |
| 3.2 to 4.8 | 9.7 | 85.8 | 205.0 | 380.2 | 530.5 | 445.5 |
| 4.8 to 6.5 | 8.4 | 75.8 | 179.2 | 324.4 | 479.7 | 313.6 |
| 6.5 to 8.1 | 5.3 | 46.6 | 107.1 | 195.1 | 289.1 | 169.4 |
| 8.1 to 9.7 | 4.0 | 33.2 | 75.5 | 138.5 | 207.9 | 104.2 |
| 9.7 to 11.3 | 3.0 | 24.0 | 57.3 | 102.7 | 153.4 | 71.5 |
| 11.3 to 12.9 | 2.3 | 19.2 | 44.3 | 83.9 | 123.1 | 52.2 |
| 12.9 to 14.5 | 1.9 | 18.2 | 42.3 | 77.1 | 114.0 | 43.6 |
| 14.5 to 16.2 | 1.6 | 14.2 | 33.2 | 57.8 | 84.1 | 32.0 |
| 16.2 to 17.8 | 0.9 | 6.9 | 16.1 | 29.0 | 41.2 | 13.9 |
| 17.8 to 19.4 | 0.9 | 6.8 | 15.8 | 28.6 | 41.1 | 13.5 |
| 19.4 to 21.0 | 0.7 | 5.9 | 13.8 | 24.6 | 35.0 | 10.9 |
| 21.0 to 22.6 | 0.8 | 6.1 | 14.2 | 24.5 | 36.8 | 10.4 |
| 22.6 to 24.2 | 0.4 | 2.4 | 5.6 | 10.4 | 14.6 | 4.1 |
| 24.2 to 25.9 | 0.6 | 3.8 | 9.4 | 16.8 | 23.7 | 6.6 |
| 25.9 to 27.5 | 0.5 | 3.0 | 7.0 | 12.7 | 19.0 | 5.1 |
| 27.5 to 29.1 | 0.5 | 3.1 | 7.2 | 13.3 | 19.1 | 5.2 |
| 30.7 to 32.3 | 0.3 | 1.4 | 3.5 | 7.0 | 9.7 | 2.4 |
| 32.3 to 33.9 | 0.3 | 1.3 | 3.5 | 6.3 | 8.9 | 2.3 |
| 35.6 to 37.2 | 0.1 | 0.3 | 0.8 | 1.5 | 2.0 | 0.4 |
| 37.2 to 38.8 | 0.1 | 0.6 | 1.8 | 3.0 | 4.1 | 0.9 |
| 38.8 to 40.4 | 0.2 | 0.8 | 2.9 | 4.3 | 6.6 | 1.5 |
| 40.4 to 42.0 | 0.3 | 1.3 | 4.6 | 7.2 | 9.4 | 2.3 |
| 42.0 to 43.6 | 0.5 | 1.9 | 6.5 | 10.3 | 14.3 | 3.2 |
| 43.6 to 45.2 | 0.9 | 3.7 | 12.2 | 20.6 | 27.1 | 6.1 |
| 45.2 to 46.9 | 0.6 | 2.3 | 7.7 | 12.0 | 17.2 | 3.9 |
| 46.9 to 48.5 | 0.1 | 0.4 | 1.2 | 2.0 | 2.8 | 0.6 |
| 48.5 to 50.1 | 0.3 | 1.2 | 3.9 | 7.0 | 9.5 | 2.1 |
| 50.1 to 51.7 | 0.3 | 1.0 | 3.2 | 5.2 | 7.4 | 1.5 |
| 51.7 to 53.3 | 0.2 | 0.7 | 2.3 | 3.7 | 5.8 | 1.3 |
| 53.3 to 54.9 | 0.2 | 1.0 | 3.4 | 5.5 | 7.6 | 1.4 |
| 54.9 to 56.6 | 0.1 | 0.4 | 1.1 | 1.8 | 2.5 | 0.4 |
| 58.2 to 59.8 | 0.1 | 0.2 | 0.8 | 1.2 | 1.9 | 0.5 |
| 59.8 to 61.4 | 0.3 | 1.1 | 3.7 | 5.5 | 8.3 | 1.5 |
| 61.4 to 63.0 | 0.3 | 1.1 | 3.5 | 5.5 | 8.6 | 1.6 |

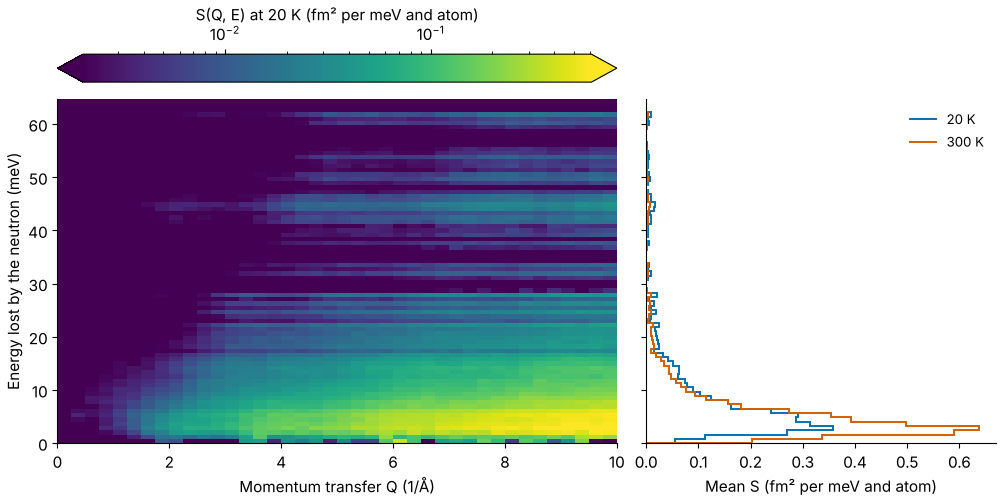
The coherent one-phonon scattering by a powder of ordering F1-1 at 20 K (left, on a logarithmic scale), and its mean over Q from 2 to 10 1/Å at two temperatures (right). The speckle comes from sampling 100 vectors in each shell of Q.

These are the peaks of the mean spectrum at 20 K. A peak is a bin, 0.81 meV wide, that stands over three combined standard errors above the dip between it and any higher one. The search starts after the first bin that lies wholly above 0.1 THz, and at most the ten highest are listed.

| Energy (meV) | THz | S (fm² per meV and atom) | Standard error of S over ten batches of directions |
| --- | --- | --- | --- |
| 2.8 | 0.68 | 0.3580 | ±0.0061 |
| 18.2 | 4.40 | 0.0242 | ±0.0004 |
| 22.2 | 5.37 | 0.0239 | ±0.0003 |
| 24.6 | 5.96 | 0.0185 | ±0.0003 |
| 26.3 | 6.35 | 0.0151 | ±0.0002 |
| 27.9 | 6.74 | 0.0197 | ±0.0004 |
| 31.9 | 7.72 | 0.0082 | ±0.0001 |
| 42.4 | 10.26 | 0.0098 | ±0.0002 |
| 44.8 | 10.84 | 0.0172 | ±0.0004 |
| 61.8 | 14.95 | 0.0093 | ±0.0002 |

## Ordering F1-16

The phonons are the learned potential's, from a supercell of 1680 atoms. In each of 40 shells of Q, 0.25 1/Å thick, 100 vectors were drawn at random. The table gives S(Q, E) in thousandths of fm² per meV and atom, averaged over ranges of Q in 1/Å. Empty rows are skipped. Below the optical modes the scattering comes from few of the vectors, and is the least sure. Warming fills the low modes, but its thermal factor also weakens every one-phonon line, so the warm spectrum can lie under the cold one at high energies.

| Energy (meV) | 20 K, Q 0 to 2 | 20 K, Q 2 to 4 | 20 K, Q 4 to 6 | 20 K, Q 6 to 8 | 20 K, Q 8 to 10 | 300 K, Q 2 to 10 |
| --- | --- | --- | --- | --- | --- | --- |
| 0.0 to 1.6 | 3.0 | 28.5 | 65.1 | 105.6 | 169.1 | 273.8 |
| 1.6 to 3.2 | 9.1 | 88.3 | 210.5 | 388.5 | 570.4 | 605.2 |
| 3.2 to 4.9 | 8.9 | 82.9 | 193.0 | 356.5 | 506.3 | 425.7 |
| 4.9 to 6.5 | 8.1 | 72.4 | 172.6 | 310.9 | 456.8 | 302.3 |
| 6.5 to 8.1 | 5.9 | 50.6 | 114.1 | 211.7 | 311.7 | 177.1 |
| 8.1 to 9.7 | 4.4 | 34.9 | 82.3 | 147.5 | 220.5 | 111.0 |
| 9.7 to 11.3 | 2.7 | 22.1 | 52.3 | 94.9 | 140.7 | 66.4 |
| 11.3 to 12.9 | 2.2 | 19.0 | 44.4 | 81.8 | 119.7 | 51.2 |
| 12.9 to 14.6 | 2.0 | 19.0 | 43.4 | 79.2 | 117.1 | 43.7 |
| 14.6 to 16.2 | 1.7 | 15.0 | 35.6 | 63.1 | 90.7 | 34.1 |
| 16.2 to 17.8 | 0.8 | 6.2 | 14.5 | 26.2 | 36.7 | 12.3 |
| 17.8 to 19.4 | 0.9 | 7.0 | 16.6 | 30.0 | 42.5 | 13.9 |
| 19.4 to 21.0 | 0.7 | 5.6 | 12.9 | 22.9 | 33.3 | 10.2 |
| 21.0 to 22.7 | 0.8 | 6.5 | 15.0 | 26.1 | 38.9 | 11.1 |
| 22.7 to 24.3 | 0.3 | 1.7 | 4.0 | 7.1 | 10.1 | 2.9 |
| 24.3 to 25.9 | 0.6 | 3.6 | 8.6 | 15.4 | 22.4 | 6.1 |
| 25.9 to 27.5 | 0.5 | 3.5 | 8.0 | 14.7 | 21.4 | 5.9 |
| 27.5 to 29.1 | 0.5 | 2.8 | 6.7 | 12.3 | 17.8 | 4.5 |
| 29.1 to 30.8 | 0.1 | 0.3 | 0.8 | 1.6 | 2.5 | 0.6 |
| 30.8 to 32.4 | 0.3 | 1.3 | 3.4 | 6.6 | 9.0 | 2.3 |
| 32.4 to 34.0 | 0.2 | 1.1 | 2.8 | 5.1 | 7.4 | 1.9 |
| 35.6 to 37.2 | 0.0 | 0.2 | 0.5 | 0.9 | 1.2 | 0.3 |
| 37.2 to 38.8 | 0.2 | 0.7 | 2.1 | 3.5 | 4.8 | 1.0 |
| 38.8 to 40.5 | 0.2 | 0.7 | 2.5 | 3.7 | 5.4 | 1.3 |
| 40.5 to 42.1 | 0.4 | 1.8 | 6.0 | 9.5 | 12.8 | 2.9 |
| 42.1 to 43.7 | 0.4 | 1.8 | 6.0 | 9.8 | 12.9 | 2.9 |
| 43.7 to 45.3 | 0.9 | 3.5 | 11.5 | 18.8 | 25.7 | 5.7 |
| 45.3 to 46.9 | 0.6 | 2.3 | 7.9 | 12.5 | 17.2 | 3.9 |
| 46.9 to 48.6 | 0.1 | 0.4 | 1.2 | 1.9 | 2.9 | 0.6 |
| 48.6 to 50.2 | 0.3 | 1.4 | 4.3 | 7.8 | 10.9 | 2.4 |
| 50.2 to 51.8 | 0.2 | 0.8 | 2.7 | 4.4 | 6.2 | 1.3 |
| 51.8 to 53.4 | 0.2 | 0.7 | 2.3 | 3.7 | 5.9 | 1.3 |
| 53.4 to 55.0 | 0.3 | 1.2 | 3.9 | 6.3 | 8.9 | 1.5 |
| 55.0 to 56.6 | 0.0 | 0.2 | 0.5 | 0.9 | 1.1 | 0.2 |
| 58.3 to 59.9 | 0.1 | 0.2 | 0.8 | 1.2 | 2.0 | 0.5 |
| 59.9 to 61.5 | 0.3 | 1.1 | 3.7 | 5.5 | 8.2 | 1.5 |
| 61.5 to 63.1 | 0.3 | 1.1 | 3.5 | 5.5 | 8.4 | 1.5 |

These are the peaks of the mean spectrum at 20 K. A peak is a bin, 0.81 meV wide, that stands over three combined standard errors above the dip between it and any higher one. The search starts after the first bin that lies wholly above 0.1 THz, and at most the ten highest are listed.

| Energy (meV) | THz | S (fm² per meV and atom) | Standard error of S over ten batches of directions |
| --- | --- | --- | --- |
| 2.8 | 0.68 | 0.3416 | ±0.0048 |
| 5.3 | 1.27 | 0.2859 | ±0.0039 |
| 13.4 | 3.23 | 0.0696 | ±0.0006 |
| 18.2 | 4.40 | 0.0277 | ±0.0003 |
| 20.6 | 4.99 | 0.0192 | ±0.0002 |
| 22.3 | 5.38 | 0.0285 | ±0.0004 |
| 24.7 | 5.97 | 0.0187 | ±0.0003 |
| 26.3 | 6.36 | 0.0167 | ±0.0002 |
| 27.9 | 6.75 | 0.0177 | ±0.0004 |
| 44.1 | 10.66 | 0.0170 | ±0.0004 |

## Limits

As a test, six supercells were drawn from the harmonic phonons' own distribution of displacements, with zero-point motion. This is the rms force that the harmonic constants miss in them, as a share of the whole, at the first of 100, 300 and 600 K where it passes 40%. The test's supercell is smaller than the phonons', and has harmonic constants of its own. A large share need not shift an element's mean frequency much.

| T (K) | All atoms of ordering F1-1 | S | K | As | Rb | Ag | Hg |
| --- | --- | --- | --- | --- | --- | --- | --- |
| 300 | 35% | 30% | 44% | 35% | 52% | 78% | 40% |
| 600 | 50% | 43% | 63% | 51% | 59% | 87% | 59% |

| T (K) | All atoms of ordering F1-16 | S | K | As | Rb | Ag | Hg |
| --- | --- | --- | --- | --- | --- | --- | --- |
| 300 | 32% | 32% | 48% | 29% | 54% | 45% | 35% |
| 600 | 44% | 43% | 61% | 41% | 57% | 69% | 52% |

The bars cover the sampling alone. Incoherent scattering, absorption, scattering by several phonons and the modes' widths are left out, as is which Q and E an instrument can reach. In ordering F1-1 50% of the rms force at 600 K isn't harmonic, so its values at that temperature and above are rough. For Ag in ordering F1-1 78% of the rms force isn't harmonic at 300 K, so that element's motion is rough from there. In ordering F1-16 44% of the rms force at 600 K isn't harmonic, so its values at that temperature and above are rough. For Rb in ordering F1-16 54% of the rms force isn't harmonic at 300 K, so that element's motion is rough from there. No separate long-range electric term is added to the phonons, so the splitting of longitudinal from transverse optical modes is missing at Γ and rough near it. Neutrons are strongly absorbed by natural Hg, and that absorption is left out.
